# Local structure and the atoms' vibrations: MgCu2Se3O8, polymorph S2

The nominal charges in MgCu2Se3O8 are Mg +2, Cu +1, Se +4 and O -2.

The phonons here are calculated in the learned interatomic potential that was used for the structure search.

Total scattering and X-ray absorption fine structure see distances between atoms, blurred by vibration. Neighbours tend to move together, so the blur is less than their separate motions would give. For two atoms joined by the unit vector d, the mean square relative displacement is σ² = d·U₁·d + d·U₂·d − 2⟨(d·u₁)(d·u₂)⟩, where U is an atom's own mean square displacement and the last term is summed over all the phonons with their phases.

## Polymorph S2

The phonons are the learned potential's, from a supercell of 2968 atoms and a mesh of 8×6×6 wave vectors. Distances are those of its static structure, with no thermal expansion.

### Near contacts

Each row is a set of contacts that symmetry makes equal, in the first shell of its two elements. Two elements are listed if their shortest distance is within 1.25 times the larger of their nearest-neighbour distances. A shell ends at the widest gap in their distances that begins within 1.35 times the shortest. σ² is in Å². The last column is the share of the two atoms' separate motion at 300 K that their moving together removes.

| Pair | Length (Å) | In the primitive cell | σ² at 20 K | σ² at 100 K | σ² at 200 K | σ² at 300 K | σ² at 450 K | σ² at 600 K | Correlation |
| --- | --- | --- | --- | --- | --- | --- | --- | --- | --- |
| Mg–O | 2.030 | 2 | 0.0037 | 0.0038 | 0.0044 | 0.0053 | 0.0069 | 0.0087 | 64% |
| Mg–O | 2.042 | 2 | 0.0037 | 0.0039 | 0.0046 | 0.0056 | 0.0074 | 0.0094 | 66% |
| Mg–O | 2.044 | 2 | 0.0041 | 0.0043 | 0.0053 | 0.0066 | 0.0090 | 0.0115 | 74% |
| Mg–O | 2.047 | 2 | 0.0040 | 0.0042 | 0.0050 | 0.0062 | 0.0083 | 0.0105 | 62% |
| Mg–O | 2.053 | 2 | 0.0040 | 0.0043 | 0.0053 | 0.0066 | 0.0090 | 0.0115 | 61% |
| Mg–O | 2.068 | 2 | 0.0043 | 0.0046 | 0.0058 | 0.0074 | 0.0101 | 0.0129 | 68% |
| Mg–O | 2.090 | 2 | 0.0043 | 0.0045 | 0.0054 | 0.0067 | 0.0090 | 0.0115 | 57% |
| Mg–O | 2.098 | 2 | 0.0043 | 0.0045 | 0.0055 | 0.0068 | 0.0092 | 0.0118 | 55% |
| Mg–O | 2.113 | 2 | 0.0047 | 0.0050 | 0.0063 | 0.0081 | 0.0111 | 0.0143 | 49% |
| Mg–O | 2.128 | 2 | 0.0049 | 0.0053 | 0.0068 | 0.0088 | 0.0121 | 0.0157 | 61% |
| Mg–O | 2.189 | 2 | 0.0057 | 0.0066 | 0.0093 | 0.0125 | 0.0177 | 0.0231 | 53% |
| Mg–O | 2.227 | 2 | 0.0067 | 0.0085 | 0.0129 | 0.0179 | 0.0258 | 0.0339 | 26% |
| Cu–O | 1.857 | 2 | 0.0024 | 0.0025 | 0.0026 | 0.0030 | 0.0038 | 0.0047 | 85% |
| Cu–O | 1.869 | 2 | 0.0024 | 0.0025 | 0.0027 | 0.0031 | 0.0039 | 0.0048 | 83% |
| Cu–O | 1.874 | 2 | 0.0026 | 0.0027 | 0.0030 | 0.0035 | 0.0045 | 0.0056 | 86% |
| Cu–O | 1.889 | 2 | 0.0025 | 0.0026 | 0.0030 | 0.0035 | 0.0046 | 0.0057 | 80% |
| Cu–O | 1.900 | 2 | 0.0026 | 0.0027 | 0.0030 | 0.0035 | 0.0045 | 0.0057 | 79% |
| Cu–O | 1.901 | 2 | 0.0026 | 0.0027 | 0.0031 | 0.0037 | 0.0048 | 0.0061 | 80% |
| Cu–O | 1.919 | 2 | 0.0028 | 0.0028 | 0.0033 | 0.0039 | 0.0051 | 0.0064 | 78% |
| Cu–O | 1.949 | 2 | 0.0030 | 0.0032 | 0.0037 | 0.0045 | 0.0060 | 0.0076 | 75% |
| Se–O | 1.636 | 2 | 0.0014 | 0.0014 | 0.0014 | 0.0015 | 0.0016 | 0.0018 | 90% |
| Se–O | 1.641 | 2 | 0.0014 | 0.0014 | 0.0014 | 0.0015 | 0.0017 | 0.0019 | 91% |
| Se–O | 1.643 | 2 | 0.0015 | 0.0015 | 0.0015 | 0.0015 | 0.0017 | 0.0019 | 90% |
| Se–O | 1.658 | 2 | 0.0015 | 0.0015 | 0.0015 | 0.0016 | 0.0018 | 0.0020 | 91% |
| Se–O | 1.658 | 2 | 0.0015 | 0.0015 | 0.0015 | 0.0016 | 0.0018 | 0.0021 | 90% |
| Se–O | 1.669 | 2 | 0.0015 | 0.0015 | 0.0016 | 0.0016 | 0.0019 | 0.0021 | 90% |
| Se–O | 1.675 | 2 | 0.0016 | 0.0016 | 0.0016 | 0.0017 | 0.0019 | 0.0022 | 92% |
| Se–O | 1.687 | 2 | 0.0017 | 0.0017 | 0.0017 | 0.0018 | 0.0020 | 0.0023 | 92% |
| Se–O | 1.696 | 2 | 0.0016 | 0.0016 | 0.0017 | 0.0017 | 0.0020 | 0.0023 | 89% |
| Se–O | 1.698 | 2 | 0.0017 | 0.0017 | 0.0017 | 0.0018 | 0.0020 | 0.0024 | 90% |
| Se–O | 1.698 | 2 | 0.0016 | 0.0016 | 0.0017 | 0.0018 | 0.0020 | 0.0024 | 89% |
| Se–O | 1.698 | 2 | 0.0016 | 0.0016 | 0.0017 | 0.0018 | 0.0020 | 0.0023 | 88% |
| Se–O | 1.712 | 2 | 0.0017 | 0.0017 | 0.0017 | 0.0018 | 0.0021 | 0.0025 | 90% |
| Se–O | 1.718 | 2 | 0.0017 | 0.0018 | 0.0018 | 0.0019 | 0.0022 | 0.0026 | 87% |
| Se–O | 1.793 | 2 | 0.0022 | 0.0022 | 0.0024 | 0.0027 | 0.0033 | 0.0040 | 86% |
| Se–O | 1.810 | 2 | 0.0023 | 0.0023 | 0.0025 | 0.0029 | 0.0036 | 0.0044 | 86% |
| Se–O | 1.878 | 2 | 0.0026 | 0.0027 | 0.0030 | 0.0036 | 0.0047 | 0.0059 | 82% |
| Se–O | 1.883 | 2 | 0.0027 | 0.0028 | 0.0032 | 0.0038 | 0.0049 | 0.0062 | 80% |

Where a shell is narrow, a measurement sees its thermal σ² and the static variance of its lengths added together. By kind, and split at any gap of over 0.2 Å, these are:

| Pair | Contacts in the primitive cell | Mean length (Å) | Static variance (Å²) | Thermal σ² at 20 K (Å²) | At 300 K | Range of lengths (Å) | Range of σ² at 300 K |
| --- | --- | --- | --- | --- | --- | --- | --- |
| Mg–O | 24 | 2.094 | 0.0035 | 0.0045 | 0.0082 | 2.030 to 2.227 | 0.0053 to 0.0179 |
| Cu–O | 16 | 1.895 | 0.0008 | 0.0026 | 0.0036 | 1.857 to 1.949 | 0.0030 to 0.0045 |
| Se–O | 36 | 1.714 | 0.0055 | 0.0018 | 0.0020 | 1.636 to 1.883 | 0.0015 to 0.0038 |

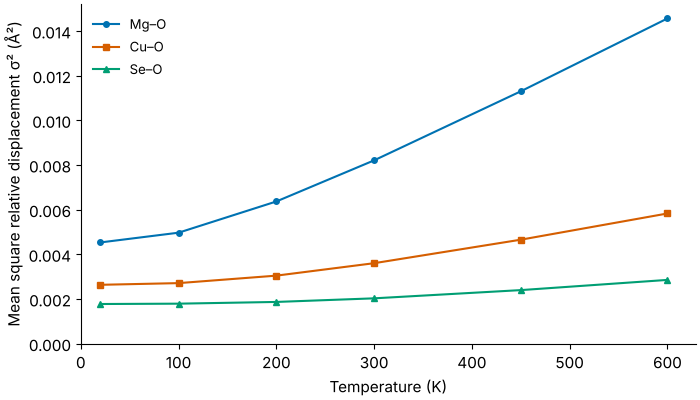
The mean σ² of each kind of near contact in S2. A stiff bond has a small value that rises slowly.

### Pair distribution

Every pair within 13.5 Å adds a Gaussian of variance σ² at its distance. With ρᵢⱼ(r) the pairs of two elements per Å and per atom, each counted from both of its atoms, ρ the atoms per Å³ and w an element's weight, G(r) = Σ wᵢ·wⱼ·ρᵢⱼ(r)/(⟨w⟩²·r) − 4πr·ρ. Here ρ = 1/13.688. For X-rays w is taken as the atomic number, and for neutrons it is the natural element's scattering length in pymatgen's table. At 300 K, in 1/Å²:

| r (Å) | X-rays | neutrons |
| --- | --- | --- |
| 1.20 | −1.10 | −1.10 |
| 1.30 | −1.19 | −1.19 |
| 1.40 | −1.29 | −1.29 |
| 1.50 | −1.37 | −1.37 |
| 1.60 | −0.03 | 0.17 |
| 1.70 | 2.60 | 3.18 |
| 1.80 | −0.11 | 0.20 |
| 1.90 | 0.37 | 0.98 |
| 2.00 | −0.95 | −0.32 |
| 2.10 | −1.36 | −0.72 |
| 2.20 | −1.74 | −1.45 |
| 2.30 | −1.94 | −1.83 |
| 2.40 | −1.97 | −1.90 |
| 2.50 | −1.73 | −1.35 |
| 2.60 | −1.07 | 0.18 |
| 2.70 | −0.89 | 0.11 |
| 2.80 | −0.94 | −0.44 |
| 2.90 | −0.15 | 0.05 |
| 3.00 | 1.29 | 0.87 |
| 3.10 | 1.63 | 0.98 |
| 3.20 | 1.76 | 0.86 |
| 3.30 | 1.00 | 0.42 |
| 3.40 | 0.29 | 0.06 |
| 3.50 | 0.55 | 0.05 |
| 3.60 | 1.08 | 0.16 |
| 3.70 | 1.43 | 0.39 |
| 3.80 | 1.42 | 0.49 |
| 3.90 | 1.14 | 0.33 |
| 4.00 | 0.63 | 0.19 |
| 4.10 | −0.03 | 0.15 |
| 4.20 | −0.45 | 0.13 |
| 4.30 | −0.43 | 0.19 |
| 4.40 | −0.33 | 0.22 |
| 4.50 | −0.55 | −0.05 |
| 4.60 | −0.82 | −0.36 |
| 4.70 | −0.78 | −0.48 |
| 4.80 | −0.55 | −0.41 |
| 4.90 | −0.37 | −0.17 |
| 5.00 | −0.37 | 0.05 |
| 5.10 | −0.37 | 0.24 |
| 5.20 | −0.20 | 0.45 |
| 5.30 | −0.03 | 0.52 |
| 5.40 | 0.19 | 0.41 |
| 5.50 | 0.16 | 0.11 |
| 5.60 | −0.44 | −0.41 |
| 5.70 | −0.63 | −0.70 |
| 5.80 | −0.30 | −0.66 |
| 5.90 | 0.21 | −0.41 |
| 6.00 | 0.32 | −0.29 |
| 6.10 | 0.11 | −0.33 |
| 6.20 | −0.09 | −0.37 |
| 6.30 | −0.20 | −0.34 |
| 6.40 | −0.09 | −0.21 |
| 6.50 | 0.19 | −0.07 |
| 6.60 | 0.39 | 0.07 |
| 6.70 | 0.55 | 0.29 |
| 6.80 | 0.88 | 0.56 |
| 6.90 | 0.92 | 0.57 |
| 7.00 | 0.37 | 0.29 |
| 7.10 | −0.17 | 0.03 |
| 7.20 | −0.53 | −0.11 |
| 7.30 | −0.78 | −0.15 |
| 7.40 | −0.62 | 0.01 |
| 7.50 | −0.04 | 0.37 |
| 7.60 | 0.33 | 0.61 |
| 7.70 | 0.02 | 0.42 |
| 7.80 | −0.33 | 0.14 |
| 7.90 | −0.14 | 0.14 |
| 8.00 | 0.24 | 0.20 |

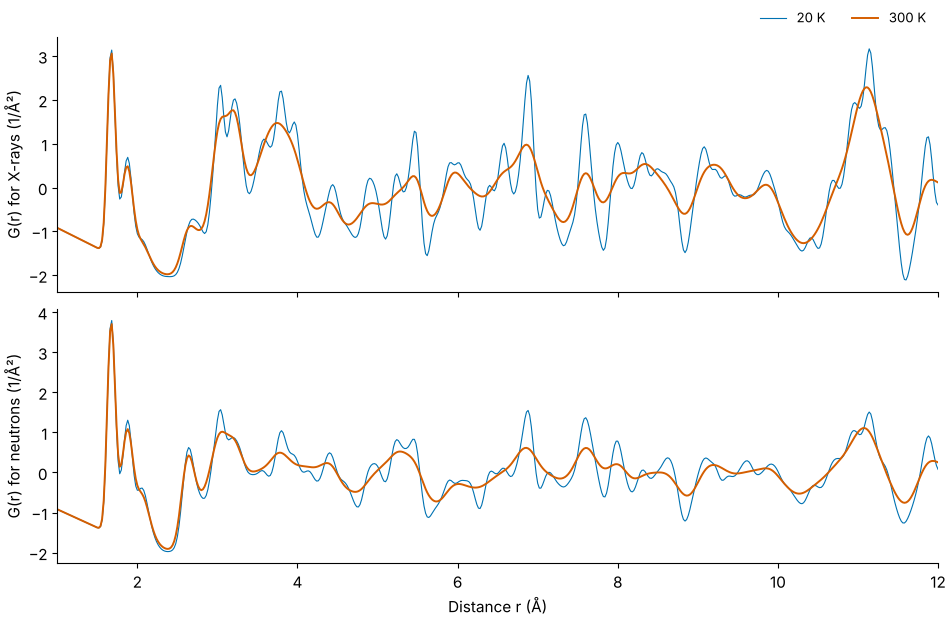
The reduced pair distribution function of S2 at 20 and 300 K, weighted for X-rays and for neutrons. The peaks' widths come from harmonic vibration alone, with no instrument's blur.

### Kinetic energies and isotopes

An atom's kinetic energy K is half of its share of every mode's energy, and its mean force constant is its mass times its mean square angular frequency. K exceeds the classical 3kT/2 by an amount that, when hot, goes as the force constant over the mass, so among one element's sites the stiffest draws the heavy isotopes most. Modes too soft to count elsewhere are given their classical energy here. For a nominal isotope one unit heavier than the element's mean mass m, whether or not it has one, ln β = (K/kT − 3/2)/(m + 1), to first order in the mass. For the first site below at 300 K that is (56.417/25.852 − 1.5)/(16.00 + 1) = 40.14×10⁻³. Between two phases at equilibrium the difference of their 1000 ln β is the vibrational part of the fractionation, per thousand. In the heaviest elements the nucleus's size matters more.

| Element | Atoms | Nearest neighbour (Å) | K at 20 K (meV) | K at 300 K | K at 600 K | Force constant (N/m) | 1000 ln β at 300 K | At 600 K |
| --- | --- | --- | --- | --- | --- | --- | --- | --- |
| O | 2 | 1.675 | 42.309 | 56.417 | 87.493 | 265 | 40.14 | 11.31 |
| O | 2 | 1.687 | 44.011 | 56.931 | 87.685 | 268 | 41.31 | 11.52 |
| O | 2 | 1.636 | 40.632 | 56.450 | 87.831 | 278 | 40.21 | 11.69 |
| O | 2 | 1.718 | 44.444 | 56.650 | 87.431 | 261 | 40.67 | 11.24 |
| O | 2 | 1.641 | 40.626 | 56.337 | 87.727 | 275 | 39.96 | 11.57 |
| O | 2 | 1.698 | 41.188 | 55.303 | 86.778 | 244 | 37.60 | 10.49 |
| O | 2 | 1.658 | 39.457 | 55.400 | 87.096 | 256 | 37.82 | 10.85 |
| O | 2 | 1.658 | 40.725 | 55.600 | 87.138 | 257 | 38.28 | 10.90 |
| O | 2 | 1.669 | 40.544 | 55.434 | 87.011 | 253 | 37.90 | 10.76 |
| O | 2 | 1.643 | 38.837 | 55.014 | 86.897 | 251 | 36.95 | 10.63 |
| O | 2 | 1.712 | 45.490 | 57.714 | 88.087 | 279 | 43.09 | 11.98 |
| O | 2 | 1.696 | 44.113 | 57.342 | 87.987 | 277 | 42.24 | 11.87 |
| O | 2 | 1.698 | 42.529 | 56.345 | 87.412 | 262 | 39.97 | 11.21 |
| O | 2 | 1.698 | 44.175 | 56.830 | 87.615 | 266 | 41.08 | 11.44 |
| O | 2 | 1.793 | 37.386 | 52.417 | 84.963 | 194 | 31.04 | 8.43 |
| O | 2 | 1.810 | 37.064 | 51.947 | 84.673 | 186 | 29.97 | 8.10 |
| Mg | 1 | 2.053 | 27.841 | 45.763 | 81.178 | 141 | 10.68 | 2.77 |
| Mg | 1 | 2.044 | 25.629 | 45.099 | 80.840 | 128 | 9.66 | 2.51 |
| Mg | 1 | 2.030 | 28.963 | 46.396 | 81.524 | 155 | 11.64 | 3.03 |
| Mg | 1 | 2.042 | 27.991 | 46.071 | 81.359 | 149 | 11.15 | 2.91 |
| Cu | 2 | 1.857 | 14.912 | 41.883 | 79.196 | 169 | 1.86 | 0.49 |
| Cu | 2 | 1.889 | 13.740 | 41.388 | 78.921 | 140 | 1.56 | 0.41 |
| Cu | 2 | 1.874 | 13.651 | 41.453 | 78.959 | 144 | 1.60 | 0.42 |
| Cu | 2 | 1.919 | 12.269 | 40.852 | 78.632 | 110 | 1.24 | 0.32 |
| Se | 2 | 1.643 | 23.349 | 46.414 | 81.820 | 559 | 3.69 | 1.03 |
| Se | 2 | 1.636 | 23.345 | 46.468 | 81.892 | 571 | 3.72 | 1.05 |
| Se | 2 | 1.658 | 23.837 | 46.386 | 81.772 | 551 | 3.68 | 1.02 |
| Se | 2 | 1.641 | 23.345 | 46.389 | 81.829 | 562 | 3.68 | 1.03 |
| Se | 2 | 1.675 | 25.333 | 47.041 | 82.132 | 597 | 4.00 | 1.11 |
| Se | 2 | 1.687 | 25.276 | 46.911 | 82.042 | 584 | 3.93 | 1.09 |

## Limits

As a test, six supercells were drawn from the harmonic phonons' own distribution of displacements, with zero-point motion. This is the rms force that the harmonic constants miss in them, as a share of the whole, at the first of 100, 300 and 600 K where it passes 40%. The test's supercell is smaller than the phonons', and has harmonic constants of its own. A large share need not shift an element's mean frequency much.

| T (K) | All atoms of S2 | O | Mg | Cu | Se |
| --- | --- | --- | --- | --- | --- |
| 600 | 37% | 38% | 42% | 40% | 33% |

The motion is harmonic, so the peaks are symmetric. These values have no error bar of their own. For Mg in S2 42% of the rms force isn't harmonic at 600 K, so that element's motion is rough from there. No separate long-range electric term is added to the phonons, so the splitting of longitudinal from transverse optical modes is missing at Γ and rough near it.
